# The electronic properties of each polymorph of RbXeF3

The nominal charges in RbXeF3 are Rb +1, Xe +2 and F -1. A search with a learned interatomic potential found its low states, of which a few were chosen to stand for the rest. The states were relaxed in DFT (VASP 6.6.1, r²SCAN+rVV10, PAW, a cutoff of 600 eV, no spin-orbit coupling and no U), keeping their symmetry. They were picked by the potential's energies, as the lowest states of the close polymorphs and of some unlike ones, so some low states are left out. The relaxations used a coarser k-mesh than the final energies and bands. A structure is given by its space group, its conventional cell in Å and degrees, and one atom of each site, with its Wyckoff position and fractional coordinates. Wave vectors and meshes refer to the primitive cell that was calculated, which isn't always the one printed. An atom's neighbours are those within 1.2 times the distance of its nearest, with each distance scaled by the two atoms' covalent radii, and any within the sum of those radii.

The states, with their space group (at a looser tolerance than in the listed structures), their energy in meV per atom above the lowest in DFT and in the learned potential, their volume in Å³/atom, and their r²SCAN+rVV10 gap in eV:
S2 (an ordered state), Pmmn: 0.0, +0.3, 20.60, 1.81 (5.72 in the hybrid)
S1 (an ordered state), C2/m: +6.8, 0.0, 21.35, 1.72 (5.66 in the hybrid)
S3 (an ordered state), C2/m: +7.0, +0.4, 21.24, 1.69 (5.63 in the hybrid)
S5 (an ordered state), P21/c: +8.5, +1.5, 21.36, 1.70 (5.66 in the hybrid)
S6 (an ordered state), P1: +10.1, +2.6, 21.55, 1.68 (5.63 in the hybrid)
S7 (an ordered state), P1: +11.6, +3.9, 21.60, 1.61 (5.55 in the hybrid)
S8 (an ordered state), Pm: +14.1, +6.4, 21.52, 2.00 (5.86 in the hybrid)
S10 (an ordered state of polymorph S11), P-1: +15.5, +6.8, 21.85, 2.27 (6.30 in the hybrid)
S9 (an ordered state of polymorph S11), P-1: +15.5, +6.8, 21.85, 2.28 (6.31 in the hybrid)
S11 (an ordered state), P-1: +15.5, +6.9, 21.90, 2.27 (6.30 in the hybrid)
S20 (an ordered state), P1: +19.0, +8.6, 22.15, 2.31 (6.34 in the hybrid)
S37 (an ordered state), P21: +19.4, +9.4, 21.78, 2.37 (6.44 in the hybrid)
S45 (an ordered state of polymorph S37), P21: +20.9, +9.9, 22.13, 2.35 (6.39 in the hybrid)
S52 (an ordered state), P1: +21.9, +10.2, 22.39, 2.32 (6.37 in the hybrid)
S49 (an ordered state), P21: +22.1, +10.2, 22.38, 2.37 (6.42 in the hybrid)
The hybrid's share of exact exchange is 1/ε∞. For S1, S8, S9, S49, S3, S5, S52, S20, S37, S45, S6, S7, S10 and S11 it was taken from another low structure's ε∞. Any other ordering takes its framework's.

The polymorphs in DFT, with the static energy of the lowest state calculated for each, in meV per atom above the lowest of all and then against the competing mixture:
S2: 0.0, +30.8
S1: +6.8, +37.6
S3: +7.0, +37.8
S5: +8.5, +39.3
S6: +10.1, +40.9
S7: +11.6, +42.5
S8: +14.1, +44.9
S11: +15.5, +46.3
S20: +19.0, +49.8
S37: +19.4, +50.2
S52: +21.9, +52.7
S49: +22.1, +52.9
In static DFT RbXeF3 lies 30.8 meV/atom above RbF and XeF2, which are DFT's lowest mixture of the solids that the potential put in a mixture at any temperature. With the potential's free energies shifted by DFT, the lowest polymorph with DFT and its free energy above the products in meV per atom are S2 at +30.8 at 100 K, S2 at +30.4 at 300 K, S2 at +46.1 at 450 K, S2 at +90.3 at 600 K and S49 at +170.8 at 900 K. On that basis, at 100 and 300 K RbXeF3 is unstable, and would split into RbF and XeF2; at 450, 600 and 900 K it is unstable, and would split into RbF and XeF2 gas.

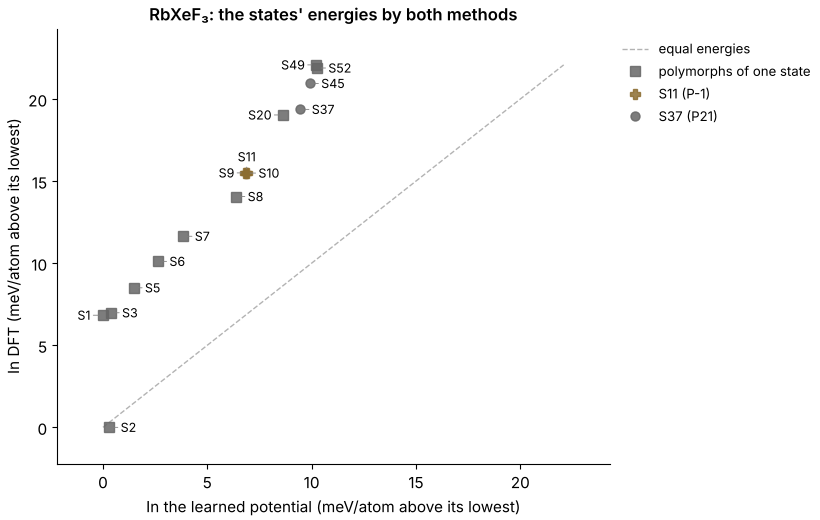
The static energies of the 15 states relaxed in r²SCAN+rVV10 against the learned potential's, by polymorph. DFT puts S2 lowest, and the potential's lowest of these, S1, 6.8 meV/atom above it. After a common shift the two differ by 2.8 meV/atom, as a root mean square.

## Each polymorph's properties

The polymorphs' properties are for static structures, with no thermal expansion and no shift of the gap by vibrations.

Polymorph S2, which is taken as one ordered structure:
volume: 20.60 Å³/atom
r²SCAN+rVV10 gap: 1.810 eV
r²SCAN+rVV10 direct gap: 1.909 eV
gap in the hybrid: 5.717 eV
mean inverse hole mass: 0.26 per electron mass
mean inverse electron mass: 0.37 per electron mass
framework's ε∞: 2.53

Polymorph S1, which is taken as one ordered structure:
volume: 21.35 Å³/atom
r²SCAN+rVV10 gap: 1.723 eV
r²SCAN+rVV10 direct gap: 1.760 eV
gap in the hybrid: 5.658 eV
mean inverse hole mass: 0.30 per electron mass
mean inverse electron mass: 0.25 per electron mass

Polymorph S3, which is taken as one ordered structure:
volume: 21.24 Å³/atom
r²SCAN+rVV10 gap: 1.692 eV
r²SCAN+rVV10 direct gap: 1.727 eV
gap in the hybrid: 5.635 eV
mean inverse hole mass: 0.30 per electron mass
mean inverse electron mass: 0.27 per electron mass

Polymorph S5, which is taken as one ordered structure:
volume: 21.36 Å³/atom
r²SCAN+rVV10 gap: 1.705 eV
r²SCAN+rVV10 direct gap: 1.744 eV
gap in the hybrid: 5.660 eV
mean inverse hole mass: 0.31 per electron mass
mean inverse electron mass: 0.27 per electron mass

Polymorph S6, which is taken as one ordered structure:
volume: 21.55 Å³/atom
r²SCAN+rVV10 gap: 1.679 eV
r²SCAN+rVV10 direct gap: 1.714 eV
gap in the hybrid: 5.625 eV
mean inverse hole mass: 0.30 per electron mass
mean inverse electron mass: 0.21 per electron mass

Polymorph S7, which is taken as one ordered structure:
volume: 21.60 Å³/atom
r²SCAN+rVV10 gap: 1.607 eV
r²SCAN+rVV10 direct gap: 1.646 eV
gap in the hybrid: 5.553 eV
mean inverse hole mass: 0.31 per electron mass
mean inverse electron mass: 0.22 per electron mass

Polymorph S8, which is taken as one ordered structure:
volume: 21.52 Å³/atom
r²SCAN+rVV10 gap: 2.003 eV
r²SCAN+rVV10 direct gap: 2.059 eV
gap in the hybrid: 5.857 eV
mean inverse hole mass: 0.08 per electron mass
mean inverse electron mass: 0.37 per electron mass

Polymorph S11, which is taken as one ordered structure:
volume: 21.90 Å³/atom
r²SCAN+rVV10 gap: 2.266 eV
r²SCAN+rVV10 direct gap: 2.507 eV
gap in the hybrid: 6.295 eV
mean inverse hole mass: 0.37 per electron mass
mean inverse electron mass: 0.51 per electron mass

Polymorph S20, which is taken as one ordered structure:
volume: 22.15 Å³/atom
r²SCAN+rVV10 gap: 2.314 eV
r²SCAN+rVV10 direct gap: 2.534 eV
gap in the hybrid: 6.343 eV
mean inverse hole mass: 0.36 per electron mass
mean inverse electron mass: 0.41 per electron mass

Polymorph S37 at 100 K, from its state S37 alone, its lowest in free energy:
volume: 21.78 Å³/atom
r²SCAN+rVV10 gap: 2.370 eV
r²SCAN+rVV10 direct gap: 2.370 eV
gap in the hybrid: 6.438 eV
mean inverse hole mass: 0.36 per electron mass
mean inverse electron mass: 0.24 per electron mass

Polymorph S37 at 200 K, from its state S37 alone, its lowest in free energy:
volume: 21.78 Å³/atom
r²SCAN+rVV10 gap: 2.370 eV
r²SCAN+rVV10 direct gap: 2.370 eV
gap in the hybrid: 6.438 eV
mean inverse hole mass: 0.36 per electron mass
mean inverse electron mass: 0.24 per electron mass

Polymorph S37 at 300 K, from its state S37 alone, its lowest in free energy:
volume: 21.78 Å³/atom
r²SCAN+rVV10 gap: 2.370 eV
r²SCAN+rVV10 direct gap: 2.370 eV
gap in the hybrid: 6.438 eV
mean inverse hole mass: 0.36 per electron mass
mean inverse electron mass: 0.24 per electron mass

Polymorph S37 at 450 K, from its state S37 alone, its lowest in free energy:
volume: 21.78 Å³/atom
r²SCAN+rVV10 gap: 2.370 eV
r²SCAN+rVV10 direct gap: 2.370 eV
gap in the hybrid: 6.438 eV
mean inverse hole mass: 0.36 per electron mass
mean inverse electron mass: 0.24 per electron mass

Polymorph S37 at 600 K, from its state S37 alone, its lowest in free energy:
volume: 21.78 Å³/atom
r²SCAN+rVV10 gap: 2.370 eV
r²SCAN+rVV10 direct gap: 2.370 eV
gap in the hybrid: 6.438 eV
mean inverse hole mass: 0.36 per electron mass
mean inverse electron mass: 0.24 per electron mass

Polymorph S37 at 750 K, from its state S37 alone, its lowest in free energy:
volume: 21.78 Å³/atom
r²SCAN+rVV10 gap: 2.370 eV
r²SCAN+rVV10 direct gap: 2.370 eV
gap in the hybrid: 6.438 eV
mean inverse hole mass: 0.36 per electron mass
mean inverse electron mass: 0.24 per electron mass

Polymorph S37 at 900 K, from its state S37 alone, its lowest in free energy:
volume: 21.78 Å³/atom
r²SCAN+rVV10 gap: 2.370 eV
r²SCAN+rVV10 direct gap: 2.370 eV
gap in the hybrid: 6.438 eV
mean inverse hole mass: 0.36 per electron mass
mean inverse electron mass: 0.24 per electron mass

Polymorph S37 at 1050 K, from its state S37 alone, its lowest in free energy:
volume: 21.78 Å³/atom
r²SCAN+rVV10 gap: 2.370 eV
r²SCAN+rVV10 direct gap: 2.370 eV
gap in the hybrid: 6.438 eV
mean inverse hole mass: 0.36 per electron mass
mean inverse electron mass: 0.24 per electron mass

Polymorph S37 at 1200 K, from its state S37 alone, its lowest in free energy:
volume: 21.78 Å³/atom
r²SCAN+rVV10 gap: 2.370 eV
r²SCAN+rVV10 direct gap: 2.370 eV
gap in the hybrid: 6.438 eV
mean inverse hole mass: 0.36 per electron mass
mean inverse electron mass: 0.24 per electron mass

Polymorph S37 at 1500 K, from its state S45 alone, its lowest in free energy:
volume: 22.13 Å³/atom
r²SCAN+rVV10 gap: 2.346 eV
r²SCAN+rVV10 direct gap: 2.365 eV
gap in the hybrid: 6.393 eV
mean inverse hole mass: 0.34 per electron mass
mean inverse electron mass: 0.21 per electron mass

Polymorph S37 at 1800 K, from its state S45 alone, its lowest in free energy:
volume: 22.13 Å³/atom
r²SCAN+rVV10 gap: 2.346 eV
r²SCAN+rVV10 direct gap: 2.365 eV
gap in the hybrid: 6.393 eV
mean inverse hole mass: 0.34 per electron mass
mean inverse electron mass: 0.21 per electron mass

Polymorph S52, which is taken as one ordered structure:
volume: 22.39 Å³/atom
r²SCAN+rVV10 gap: 2.321 eV
r²SCAN+rVV10 direct gap: 2.334 eV
gap in the hybrid: 6.365 eV
mean inverse hole mass: 0.36 per electron mass
mean inverse electron mass: 0.30 per electron mass

Polymorph S49, which is taken as one ordered structure:
volume: 22.38 Å³/atom
r²SCAN+rVV10 gap: 2.367 eV
r²SCAN+rVV10 direct gap: 2.566 eV
gap in the hybrid: 6.417 eV
mean inverse hole mass: 0.36 per electron mass
mean inverse electron mass: 0.47 per electron mass

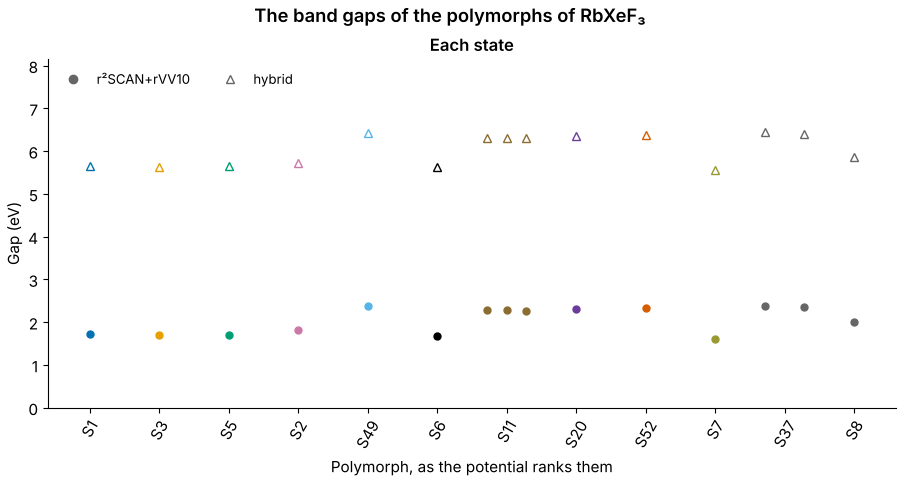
The gaps of each polymorph's states that have DFT, with the hybrid's as triangles; in r²SCAN+rVV10 S1 has 1.72 eV.

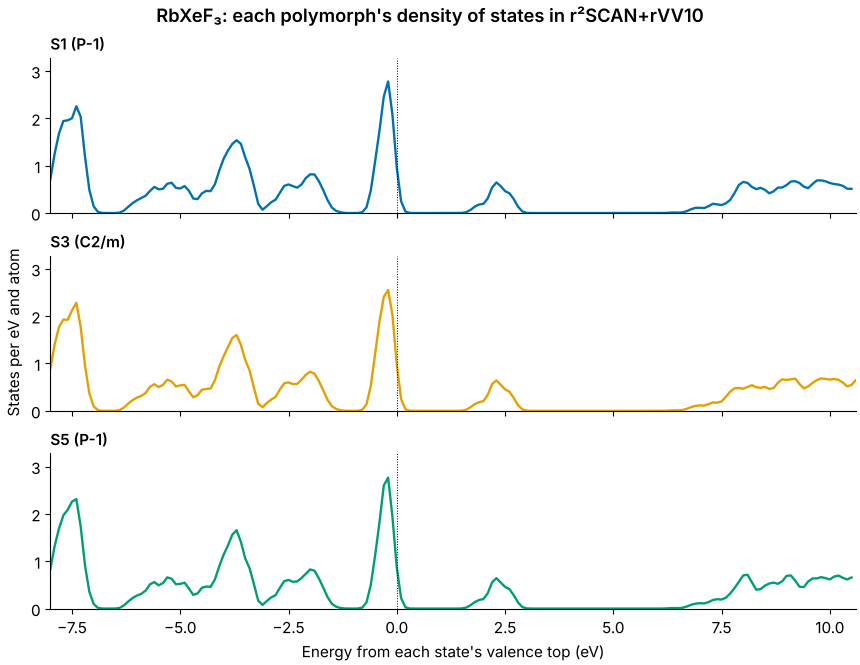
The density of states of S1, S3 and S5, the lowest 3 polymorphs in the potential at 300 K that have DFT. Each state's valence top is put at 0, and each is smeared by 0.1 eV.
